# Thermoelectric transport: Pd2SCl6, polymorph S2

The bands are VASP's, in r²SCAN, with a Hubbard U where the polymorph has one.

The nominal charges in Pd2SCl6 are Pd +4, S -2 and Cl -1.

## Thermoelectric transport in Pd2SCl6 (S2)

The values are those of state S2, which stands for the polymorph. The bands, and any rates of scattering, are those of the calculation of the carriers.

### From the bands alone

The Seebeck coefficient S is the mean entropy that a carrier takes with it, over its charge. It depends on how the time between collisions changes with energy, and not on its size, so with few carriers, all of one kind, the bands nearly settle it. Rigid bands are filled to each doping. Two simple models show how much it hangs on the scattering: one time for all carriers, and a rate in proportion to the density of states, as sound waves give. σ/τ is the conductivity for each second of that one time. A mean S is tr(σS)/tr σ, in which each direction counts by its conductivity, so off-diagonal terms can put it outside the three entries shown. The second model's rate can turn the sign of S, which is that model's doing and no prediction. Where heat excites about as many carriers as the doping gives, electrons and holes cancel in S, which then hangs on the gap and on the ratio of their times.

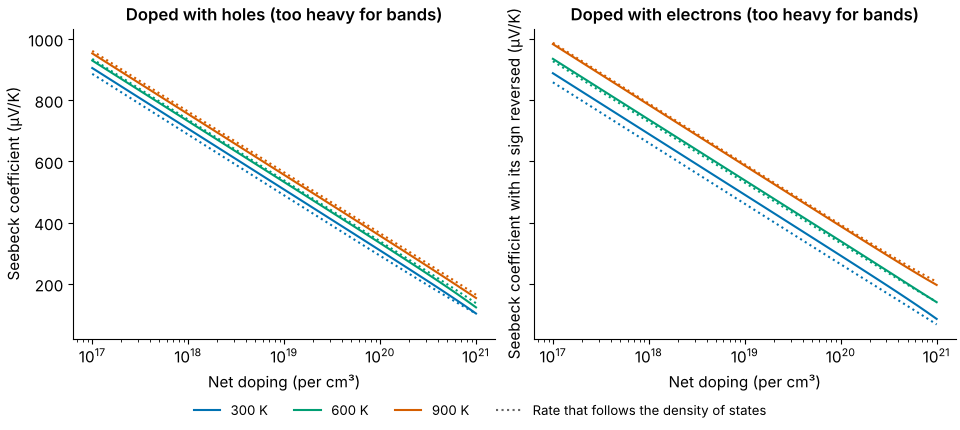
The Seebeck coefficient of Pd2SCl6 (S2) from its bands alone, for grains side by side. Solid lines give every carrier the same time between collisions, and dotted ones a rate of scattering in proportion to the density of states. Where the carriers are too heavy for bands, the values are only formal.

With holes, which are too heavy for band transport, so that these are formal values, BoltzTraP2's sums give the following, with S in μV/K:

| T (K) | Net doping per cm³ | Fermi level into the band (eV) | S xx | S yy | S zz | Mean S | Mean S in the second model | σ/τ (S/(m s)) |
| --- | --- | --- | --- | --- | --- | --- | --- | --- |
| 300 | 10¹⁷ | −0.230 | +915 | +896 | +910 | +905 | +886 | 3.13×10¹⁴ |
| 300 | 3×10¹⁷ | −0.201 | +820 | +802 | +815 | +810 | +791 | 9.39×10¹⁴ |
| 300 | 10¹⁸ | −0.170 | +717 | +698 | +711 | +707 | +688 | 3.13×10¹⁵ |
| 300 | 3×10¹⁸ | −0.142 | +622 | +603 | +616 | +612 | +593 | 9.39×10¹⁵ |
| 300 | 10¹⁹ | −0.111 | +518 | +499 | +513 | +508 | +489 | 3.12×10¹⁶ |
| 300 | 3×10¹⁹ | −0.082 | +423 | +405 | +418 | +413 | +395 | 9.32×10¹⁶ |
| 300 | 10²⁰ | −0.050 | +319 | +300 | +313 | +309 | +292 | 3.05×10¹⁷ |
| 300 | 3×10²⁰ | −0.019 | +223 | +204 | +216 | +213 | +200 | 8.69×10¹⁷ |
| 300 | 10²¹ | +0.022 | +113 | +94 | +103 | +103 | +103 | 2.40×10¹⁸ |
| 600 | 10¹⁷ | −0.500 | +937 | +925 | +928 | +930 | +935 | 1.82×10¹⁴ |
| 600 | 3×10¹⁷ | −0.443 | +842 | +830 | +834 | +835 | +840 | 5.46×10¹⁴ |
| 600 | 10¹⁸ | −0.381 | +738 | +726 | +730 | +731 | +737 | 1.82×10¹⁵ |
| 600 | 3×10¹⁸ | −0.324 | +644 | +632 | +635 | +637 | +642 | 5.46×10¹⁵ |
| 600 | 10¹⁹ | −0.262 | +540 | +528 | +531 | +533 | +538 | 1.82×10¹⁶ |
| 600 | 3×10¹⁹ | −0.205 | +445 | +433 | +436 | +438 | +443 | 5.43×10¹⁶ |
| 600 | 10²⁰ | −0.141 | +340 | +328 | +332 | +333 | +339 | 1.78×10¹⁷ |
| 600 | 3×10²⁰ | −0.081 | +243 | +231 | +234 | +236 | +244 | 5.13×10¹⁷ |
| 600 | 10²¹ | −0.008 | +131 | +119 | +120 | +123 | +137 | 1.45×10¹⁸ |
| 900 | 10¹⁷ | −0.778 | +966 | +952 | +944 | +953 | +961 | 1.31×10¹⁴ |
| 900 | 3×10¹⁷ | −0.692 | +871 | +857 | +850 | +858 | +867 | 3.92×10¹⁴ |
| 900 | 10¹⁸ | −0.599 | +767 | +753 | +746 | +755 | +763 | 1.31×10¹⁵ |
| 900 | 3×10¹⁸ | −0.514 | +672 | +659 | +651 | +660 | +668 | 3.91×10¹⁵ |
| 900 | 10¹⁹ | −0.420 | +569 | +555 | +548 | +556 | +564 | 1.30×10¹⁶ |
| 900 | 3×10¹⁹ | −0.335 | +474 | +460 | +453 | +461 | +470 | 3.90×10¹⁶ |
| 900 | 10²⁰ | −0.240 | +370 | +356 | +348 | +357 | +366 | 1.28×10¹⁷ |
| 900 | 3×10²⁰ | −0.151 | +274 | +260 | +251 | +261 | +270 | 3.71×10¹⁷ |
| 900 | 10²¹ | −0.044 | +169 | +154 | +141 | +154 | +165 | 1.08×10¹⁸ |

With four different tenths of the k-points left out of the fit, the mean S at 300 K and 10¹⁹ holes per cm³ is +508.2, +508.5, +507.9 and +508.2.

With electrons, which are too heavy for band transport, so that these are formal values, BoltzTraP2's sums give the following, with S in μV/K:

| T (K) | Net doping per cm³ | Fermi level into the band (eV) | S xx | S yy | S zz | Mean S | Mean S in the second model | σ/τ (S/(m s)) |
| --- | --- | --- | --- | --- | --- | --- | --- | --- |
| 300 | 10¹⁷ | −0.223 | −911 | −901 | −881 | −888 | −859 | 4.91×10¹⁴ |
| 300 | 3×10¹⁷ | −0.195 | −816 | −806 | −786 | −794 | −764 | 1.47×10¹⁵ |
| 300 | 10¹⁸ | −0.164 | −712 | −702 | −682 | −690 | −660 | 4.91×10¹⁵ |
| 300 | 3×10¹⁸ | −0.135 | −618 | −608 | −587 | −595 | −565 | 1.47×10¹⁶ |
| 300 | 10¹⁹ | −0.104 | −514 | −504 | −484 | −491 | −462 | 4.89×10¹⁶ |
| 300 | 3×10¹⁹ | −0.075 | −419 | −409 | −389 | −397 | −367 | 1.46×10¹⁷ |
| 300 | 10²⁰ | −0.043 | −315 | −305 | −284 | −292 | −264 | 4.75×10¹⁷ |
| 300 | 3×10²⁰ | −0.012 | −218 | −210 | −188 | −196 | −171 | 1.33×10¹⁸ |
| 300 | 10²¹ | +0.030 | −107 | −103 | −75 | −86 | −68 | 3.49×10¹⁸ |
| 600 | 10¹⁷ | −0.494 | −946 | −1007 | −913 | −935 | −928 | 2.70×10¹⁴ |
| 600 | 3×10¹⁷ | −0.437 | −851 | −913 | −818 | −841 | −833 | 8.09×10¹⁴ |
| 600 | 10¹⁸ | −0.375 | −748 | −809 | −714 | −737 | −729 | 2.69×10¹⁵ |
| 600 | 3×10¹⁸ | −0.318 | −653 | −714 | −620 | −642 | −635 | 8.08×10¹⁵ |
| 600 | 10¹⁹ | −0.255 | −549 | −611 | −516 | −538 | −531 | 2.69×10¹⁶ |
| 600 | 3×10¹⁹ | −0.198 | −454 | −516 | −421 | −444 | −436 | 8.03×10¹⁶ |
| 600 | 10²⁰ | −0.135 | −350 | −414 | −316 | −340 | −333 | 2.63×10¹⁷ |
| 600 | 3×10²⁰ | −0.075 | −255 | −323 | −219 | −244 | −239 | 7.52×10¹⁷ |
| 600 | 10²¹ | −0.002 | −148 | −235 | −106 | −140 | −141 | 2.11×10¹⁸ |
| 900 | 10¹⁷ | −0.775 | −986 | −1091 | −935 | −983 | −988 | 1.99×10¹⁴ |
| 900 | 3×10¹⁷ | −0.690 | −892 | −996 | −840 | −889 | −893 | 5.98×10¹⁴ |
| 900 | 10¹⁸ | −0.596 | −788 | −893 | −736 | −785 | −789 | 1.99×10¹⁵ |
| 900 | 3×10¹⁸ | −0.511 | −693 | −798 | −642 | −690 | −695 | 5.97×10¹⁵ |
| 900 | 10¹⁹ | −0.417 | −589 | −694 | −538 | −586 | −591 | 1.99×10¹⁶ |
| 900 | 3×10¹⁹ | −0.332 | −495 | −600 | −443 | −492 | −497 | 5.95×10¹⁶ |
| 900 | 10²⁰ | −0.237 | −391 | −497 | −339 | −388 | −394 | 1.96×10¹⁷ |
| 900 | 3×10²⁰ | −0.149 | −297 | −405 | −242 | −295 | −301 | 5.71×10¹⁷ |
| 900 | 10²¹ | −0.043 | −197 | −308 | −133 | −197 | −207 | 1.72×10¹⁸ |

With four different tenths of the k-points left out of the fit, the mean S at 300 K and 10¹⁹ electrons per cm³ is −490.6, −490.9, −491.1 and −491.0.

### Limits

The error bar on a Seebeck coefficient from the bands alone is its largest change when a tenth of the k-points is left out of the fit. That covers the sampling alone, and not the functional or the model. Spin–orbit coupling is left out of S2, though heavy elements make up much of a band edge in the run that relaxed the cell, so that side's mass is uncertain. No power factor is given for holes. The holes' conductivity mass is over 3 electron masses, so they would go only about an atomic spacing between collisions, and band transport doesn't describe them. No power factor is given for electrons. The electrons' conductivity mass is over 3 electron masses, so they would go only about an atomic spacing between collisions, and band transport doesn't describe them. The holes are so heavy that they may hop, and the Seebeck coefficient of a band then doesn't apply. The electrons are so heavy that they may hop, and the Seebeck coefficient of a band then doesn't apply. The bands are taken as rigid, and as they are at 0 K. Whether the crystal can be doped so far, or survives these temperatures, isn't decided here.
